# Polymorphs under pressure: Ca3Sc2Cr2S3F18, polymorph F1

DFT here is VASP in r²SCAN+rVV10.

The nominal charges in Ca3Sc2Cr2S3F18 are Ca +2, Sc +3, Cr +6, S -2 and F -1.

## The polymorphs of Ca3Sc2Cr2S3F18 under pressure

Pressure favours the denser polymorph, since its free energy rises at a rate equal to its volume. All are counted from F1, which has the lowest free energy at 300 K among those calculated in DFT, though it need not have the lowest static energy. To first order, one that lies ΔF above it and differs in volume by ΔV overtakes it at P = −ΔF/ΔV, where one GPa times one Å³ is 6.2415 meV. The static energy ΔE gives a second estimate, without vibrations or the orderings' entropy.

No new runs are needed for this. A static energy is that of the polymorph's lowest state, as it was relaxed for the ranking in r²SCAN+rVV10 without a U and with spins started parallel, with no spin–orbit coupling, and a volume is the mean over its states by their shares at 300 K. The free energies are those of the polymorphs' ranking, which adds the learned potential's harmonic vibrations and the orderings' entropy to DFT's energies. A relaxation settles a volume only roughly, so a ΔV within a chosen 0.5%, here 0.072 Å³/atom, is taken to leave the crossing unresolved.

| polymorph | volume (Å³/atom) | ΔV (Å³/atom) | ΔF at 300 K (meV/atom) | static ΔE (meV/atom) | crossing at 300 K (GPa) | static crossing (GPa) |
| --- | --- | --- | --- | --- | --- | --- |
| F1 | 14.464 | 0.000 | 0.00 | 0.00 | — | — |
| F2 | 14.264 | -0.200 | +2.97 | +5.22 | 2.38 | 4.18 |
| S233 | 14.281 | -0.183 | +11.90 | +13.14 | 10.42 | 11.50 |
| S971 | 14.803 | +0.339 | +31.02 | +35.16 | none | none |

warning: The lowest state at rest needn't stay the lowest under pressure. With every state's own energy and volume, the crossing without vibrations is between F1-1 and F2-29, at 0.00 and 8.44 meV/atom and 14.464 and 14.015 Å³/atom, which put it at 3.0 GPa, though one of their relaxations hadn't finished.

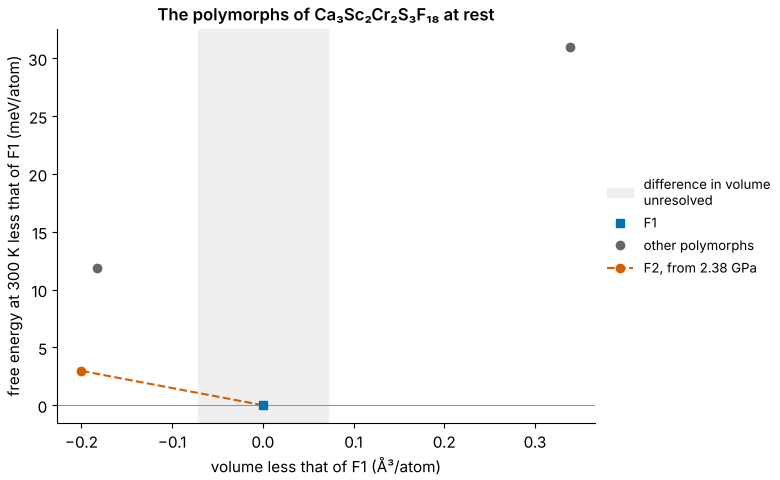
Each polymorph's free energy at 300 K against its static volume, both counted from those of F1. Pressure favours the points to the left. A dashed line leads to each polymorph that takes over, and its steepness is proportional to the pressure at which it does.

First order neglects that two polymorphs may compress differently, so it holds only at a pressure that is small beside the bulk modulus. That of F1 is 60.1 GPa, and the order is followed to a fifth of it, 12.0 GPa. At 300 K, F2 takes over from F1 at 2.97/(0.200 × 6.2415) = 2.38 GPa. Moving their difference in volume by 0.072 either way makes that 1.75 to 3.72 GPa, and each meV per atom of error in their free energies moves it by 0.80 GPa.

### How far to trust it

The thermal terms are the learned potential's and harmonic, which is poor for a polymorph with soft modes, and nothing here measures their error. The volumes are static ones at rest, so thermal expansion is left out. Only polymorphs that were calculated in DFT are compared, so a denser one that is high at rest would be missed, and so would decomposition into other compounds. The first-order comparison has no U, whose effect on that order wasn't calculated.
